# Thermal conductivity of the lattice: MnSnOF6, polymorph S3

The DFT runs are in VASP (r²SCAN+rVV10).

The nominal charges in MnSnOF6 are Mn +4, Sn +4, O -2 and F -1.

The phonons here are calculated in the learned interatomic potential that was used for the structure search.

Phonons carry heat in two ways. Each mode travels as a particle until it is scattered, which gives κ = Σ c·v·v·τ/V from its heat capacity c, group velocity v and lifetime τ. Where branches lie closer together than their widths, heat also passes between them like a wave. That second part, the coherence, comes from the terms of the Green–Kubo formula that join two different branches at one wave vector, each weighted by a Lorentzian of their difference in frequency with the sum of their widths. It is negligible in simple crystals, but its share grows with temperature, and it can dominate in large or soft cells. Both need the modes' widths, and so the cubic part of the energy.

## Polymorph S3

The structure (18 atoms in the primitive cell) is at rest in the potential, and its harmonic constants come from a supercell of 3384 atoms.

### How anharmonic it is

Six supercells were drawn at each temperature from the harmonic phonons' own distribution of displacements, with zero-point motion and without modes under 0.3 THz. The measure is the rms of the force that the harmonic constants miss, over the rms of the whole force. The test's supercell is smaller than the phonons', and has harmonic constants of its own. Perturbation theory is taken here to be rough where that passes 0.4.

| T (K) | All atoms | O | F | Mn | Sn |
| --- | --- | --- | --- | --- | --- |
| 100 | 0.476 | 0.643 | 0.189 | 0.239 | 0.209 |
| 300 | 0.777 | 0.938 | 0.304 | 0.337 | 0.273 |
| 600 | 0.853 | 1.024 | 0.479 | 0.458 | 0.386 |

### Third-order force constants

Each atom of the primitive cell was moved by ±0.03 Å along each axis, together with each atom within 5.32 Å of it, in a supercell of 144 atoms. That took 27,432 supercells. From the force F on a third atom, Φ = −[F(+,+) − F(+,−) − F(−,+) + F(−,−)]/(4h²), where h is the step. The constants were kept for the 15,546 ordered sets of three atoms, the first in the primitive cell, that all lie within that range of one another. They should not depend on the order of the three, and averaging over the orders changed them by 0.28%. They should also sum to zero over any one atom, since moving the whole crystal costs nothing. The cut-off breaks that rule slightly, and restoring it changed them by 0.27%.

### Widths

A mode decays into two others, or merges with one, at a rate given by the golden rule, and its width is that rate over 2π. The sum runs over a mesh of 400 wave vectors, of which 117 are distinct, with tetrahedra for the conservation of energy. Natural isotopes add a width that doesn't depend on temperature. Widths here are full widths in THz, and a lifetime is τ = 1/(2π × width). These are the optical modes at Γ. The rule fails for a mode that is wider than its frequency, and overstates the isotopes' width in a flat branch. No separate long-range electric term is added to the phonons, so the splitting of longitudinal from transverse optical modes is missing at Γ and rough near it.

| Mode | THz | Width at 100 K | 300 K | 600 K | From isotopes | Lifetime at 300 K (ps) |
| --- | --- | --- | --- | --- | --- | --- |
| 4 | 0.62 | 0.0693 | 0.2498 | 0.5100 | 0.0000 | 0.637 |
| 5 | 1.58 | 0.0926 | 0.3329 | 0.6788 | 0.0000 | 0.478 |
| 6 | 1.93 | 0.0772 | 0.2796 | 0.5710 | 0.0000 | 0.569 |
| 7 | 2.11 | 0.0428 | 0.1646 | 0.3396 | 0.0001 | 0.966 |
| 8 | 2.48 | 0.0453 | 0.1721 | 0.3550 | 0.0003 | 0.923 |
| 9 | 2.57 | 0.1030 | 0.3399 | 0.6874 | 0.0002 | 0.468 |
| 10 | 2.86 | 0.0570 | 0.2079 | 0.4255 | 0.0002 | 0.765 |
| 11 | 3.15 | 0.0429 | 0.1512 | 0.3087 | 0.0001 | 1.05 |
| 12 | 3.65 | 0.0729 | 0.2391 | 0.4850 | 0.0000 | 0.666 |
| 13 | 3.72 | 0.1487 | 0.4632 | 0.9325 | 0.0001 | 0.344 |
| 14 | 3.92 | 0.1227 | 0.3852 | 0.7762 | 0.0003 | 0.413 |
| 15 | 4.05 | 0.0682 | 0.2332 | 0.4746 | 0.0000 | 0.682 |
| 16 | 4.37 | 0.1233 | 0.3733 | 0.7496 | 0.0005 | 0.426 |
| 17 | 4.64 | 0.0841 | 0.2711 | 0.5481 | 0.0001 | 0.587 |
| 18 | 4.70 | 0.0753 | 0.2295 | 0.4615 | 0.0003 | 0.692 |
| 19 | 4.84 | 0.0622 | 0.2043 | 0.4139 | 0.0000 | 0.779 |
| 20 | 4.95 | 0.0661 | 0.2091 | 0.4222 | 0.0002 | 0.760 |
| 21 | 5.24 | 0.1335 | 0.4020 | 0.8071 | 0.0001 | 0.396 |
| 22 | 5.36 | 0.0732 | 0.2272 | 0.4586 | 0.0000 | 0.700 |
| 23 | 5.48 | 0.0507 | 0.1750 | 0.3594 | 0.0001 | 0.909 |
| 24 | 5.61 | 0.0916 | 0.3113 | 0.6365 | 0.0000 | 0.511 |
| 25 | 5.79 | 0.0736 | 0.2428 | 0.4967 | 0.0001 | 0.655 |
| 26 | 5.87 | 0.1034 | 0.3317 | 0.6725 | 0.0000 | 0.480 |
| 27 | 6.40 | 0.1373 | 0.4097 | 0.8244 | 0.0000 | 0.388 |
| 28 | 6.44 | 0.0924 | 0.2885 | 0.5849 | 0.0000 | 0.552 |
| 29 | 6.61 | 0.1321 | 0.4077 | 0.8236 | 0.0000 | 0.390 |
| 30 | 7.02 | 0.0978 | 0.2808 | 0.5606 | 0.0010 | 0.565 |
| 31 | 7.25 | 0.1685 | 0.4695 | 0.9345 | 0.0003 | 0.339 |
| 32 | 7.48 | 0.1186 | 0.3157 | 0.6258 | 0.0000 | 0.504 |
| 33 | 7.56 | 0.2133 | 0.5467 | 1.0776 | 0.0007 | 0.291 |
| 34 | 7.83 | 0.0910 | 0.2378 | 0.4710 | 0.0000 | 0.669 |
| 35 | 7.99 | 0.0794 | 0.2184 | 0.4385 | 0.0002 | 0.728 |
| 36 | 8.06 | 0.1734 | 0.4914 | 0.9901 | 0.0010 | 0.323 |
| 37 | 8.22 | 0.1486 | 0.4160 | 0.8334 | 0.0026 | 0.380 |
| 38 | 8.56 | 0.0935 | 0.2689 | 0.5463 | 0.0004 | 0.591 |
| 39 | 8.67 | 0.1471 | 0.4482 | 0.9185 | 0.0010 | 0.354 |
| 40 | 8.98 | 0.0914 | 0.2817 | 0.5795 | 0.0007 | 0.564 |
| 41 | 9.00 | 0.1054 | 0.3084 | 0.6295 | 0.0005 | 0.515 |
| 42 | 14.17 | 0.2370 | 0.5480 | 1.0756 | 0.0000 | 0.290 |
| 43 | 14.19 | 0.2390 | 0.5615 | 1.1045 | 0.0000 | 0.283 |
| 44 | 15.11 | 0.2475 | 0.5482 | 1.0638 | 0.0000 | 0.290 |
| 45 | 15.15 | 0.1906 | 0.4304 | 0.8384 | 0.0000 | 0.370 |
| 46 | 16.80 | 0.1054 | 0.2463 | 0.4804 | 0.0023 | 0.640 |
| 47 | 16.81 | 0.1161 | 0.2779 | 0.5448 | 0.0027 | 0.567 |
| 48 | 17.46 | 0.1164 | 0.2381 | 0.4503 | 0.0041 | 0.657 |
| 49 | 17.51 | 0.0816 | 0.1971 | 0.3836 | 0.0078 | 0.777 |
| 50 | 17.57 | 0.0968 | 0.2313 | 0.4480 | 0.0014 | 0.684 |
| 51 | 19.40 | 0.1688 | 0.3315 | 0.6154 | 0.0000 | 0.480 |
| 52 | 19.56 | 0.1853 | 0.3640 | 0.6756 | 0.0001 | 0.437 |
| 53 | 19.70 | 0.1365 | 0.2739 | 0.5100 | 0.0000 | 0.581 |
| 54 | 48.04 | 0.0000 | 0.0000 | 0.0000 | the rule fails | none |

Over the whole mesh at 300 K, with the branches numbered by frequency and the means weighted by heat capacity:

| Branch | Mean THz | Heat capacity (kJ/(m³ K)) | Mean speed (km/s) | Mean width (THz) | Particle conductivity (mW/(m K)) |
| --- | --- | --- | --- | --- | --- |
| 1 | 1.46 | 53.5 | 1.731 | 0.1166 | 142.9 |
| 2 | 1.74 | 53.4 | 1.410 | 0.1021 | 142.4 |
| 3 | 1.93 | 53.3 | 1.304 | 0.1531 | 71.5 |
| 4 | 2.15 | 53.4 | 1.153 | 0.1737 | 81.7 |
| 5 | 2.33 | 53.3 | 1.073 | 0.1781 | 26.9 |
| 6 | 2.49 | 53.2 | 0.959 | 0.1968 | 16.0 |
| 7 | 2.64 | 53.1 | 1.010 | 0.1765 | 19.6 |
| 8 | 2.78 | 53.0 | 0.969 | 0.1884 | 19.3 |
| 9 | 2.96 | 52.9 | 0.931 | 0.1855 | 18.0 |
| 10 | 3.14 | 52.8 | 0.885 | 0.1954 | 16.4 |
| 11 | 3.33 | 52.7 | 0.898 | 0.1874 | 16.5 |
| 12 | 3.62 | 52.4 | 0.755 | 0.2340 | 8.8 |
| 13 | 3.81 | 52.3 | 0.541 | 0.2674 | 4.7 |
| 14 | 4.00 | 52.1 | 0.554 | 0.3061 | 3.6 |
| 15 | 4.18 | 51.9 | 0.498 | 0.3254 | 3.1 |
| 16 | 4.33 | 51.8 | 0.552 | 0.3730 | 4.2 |
| 17 | 4.53 | 51.6 | 0.566 | 0.3640 | 3.5 |
| 18 | 4.73 | 51.4 | 0.568 | 0.2991 | 4.0 |
| 19 | 4.98 | 51.2 | 0.484 | 0.2777 | 3.1 |
| 20 | 5.14 | 51.0 | 0.503 | 0.2864 | 3.1 |
| 21 | 5.28 | 50.8 | 0.462 | 0.2806 | 2.6 |
| 22 | 5.42 | 50.7 | 0.424 | 0.2577 | 2.6 |
| 23 | 5.55 | 50.5 | 0.374 | 0.2642 | 1.8 |
| 24 | 5.69 | 50.3 | 0.459 | 0.2765 | 2.6 |
| 25 | 5.83 | 50.2 | 0.470 | 0.2875 | 2.7 |
| 26 | 6.02 | 49.9 | 0.652 | 0.2991 | 4.6 |
| 27 | 6.20 | 49.7 | 0.646 | 0.3214 | 4.3 |
| 28 | 6.41 | 49.4 | 0.870 | 0.3511 | 7.8 |
| 29 | 6.64 | 49.1 | 0.976 | 0.3627 | 8.6 |
| 30 | 6.89 | 48.8 | 0.841 | 0.3479 | 6.2 |
| 31 | 7.08 | 48.5 | 0.696 | 0.3300 | 4.3 |
| 32 | 7.31 | 48.2 | 0.720 | 0.3231 | 5.0 |
| 33 | 7.46 | 47.9 | 0.741 | 0.3199 | 5.2 |
| 34 | 7.67 | 47.6 | 0.663 | 0.3378 | 4.0 |
| 35 | 7.88 | 47.3 | 0.827 | 0.3175 | 6.6 |
| 36 | 8.12 | 46.9 | 0.588 | 0.3185 | 3.2 |
| 37 | 8.39 | 46.5 | 0.811 | 0.3718 | 5.3 |
| 38 | 8.65 | 46.1 | 0.695 | 0.3419 | 4.1 |
| 39 | 8.94 | 45.6 | 0.845 | 0.3831 | 5.5 |
| 40 | 9.25 | 45.1 | 0.719 | 0.4164 | 3.5 |
| 41 | 9.53 | 44.6 | 0.724 | 0.4858 | 3.2 |
| 42 | 14.41 | 35.3 | 1.012 | 0.5183 | 4.4 |
| 43 | 14.85 | 34.4 | 1.359 | 0.5091 | 7.1 |
| 44 | 15.21 | 33.7 | 1.472 | 0.4609 | 10.5 |
| 45 | 15.85 | 32.4 | 2.340 | 0.3453 | 31.5 |
| 46 | 16.91 | 30.3 | 0.732 | 0.2588 | 3.9 |
| 47 | 17.16 | 29.8 | 1.007 | 0.2732 | 6.7 |
| 48 | 17.40 | 29.3 | 0.680 | 0.2658 | 3.4 |
| 49 | 17.52 | 29.1 | 0.531 | 0.2460 | 2.5 |
| 50 | 18.66 | 26.9 | 1.658 | 0.2562 | 20.0 |
| 51 | 19.05 | 26.2 | 0.577 | 0.2541 | 2.1 |
| 52 | 19.29 | 25.8 | 0.610 | 0.2803 | 2.2 |
| 53 | 19.45 | 25.5 | 0.520 | 0.3011 | 1.5 |
| 54 | 48.05 | 1.5 | 0.040 | the rule fails | 0.0 |

The heat capacity comes to 2.42 MJ/(m³ K), and the last column to 0.799 W/(m K). The mean mode moves at 0.82 km/s and has a width of 0.29 THz, against a mean spacing between branches of 48.07/54 = 0.89 THz. Weighted by the particle conductivity, the median speed is 1.95 km/s, the median lifetime 1.2 ps and the median mean free path 2.3 nm.

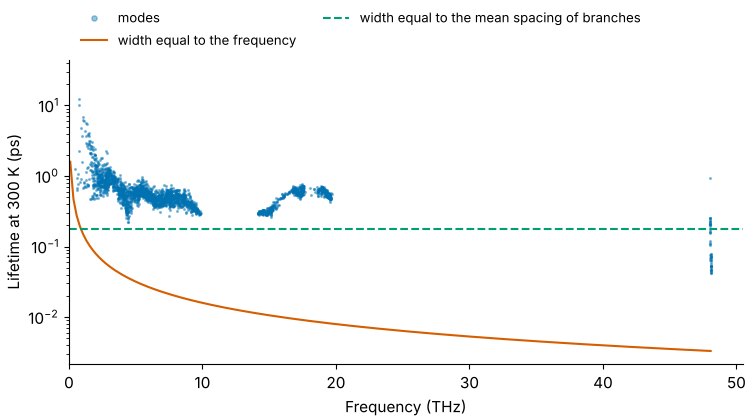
The lifetimes at 300 K of 2,500 modes of S3, picked at random from the mesh's distinct wave vectors. Modes below the dashed line overlap their neighbours, as do some above it where branches crowd. Below the solid line a mode would hardly oscillate, and none of those drawn lies there. The short lifetimes in flat branches from 48.0 THz up are probably artefacts of the rule for isotopes, which fails there.

### The conductivity

Conductivities are in W/(m K). x, y and z are the Cartesian axes in which the conventional cell's unit vectors are a = (1.000, −0.008, −0.001), b = (0.492, 0.871, 0.004), c = (0.017, 0.005, 1.000).

| T (K) | xx | yy | zz | yz | xz | xy | Mean as particles | Mean between branches | Mean in total | Width ÷ frequency, capped at 100%, mean by heat capacity |
| --- | --- | --- | --- | --- | --- | --- | --- | --- | --- | --- |
| 50 | 4.954 | 6.011 | 4.830 | 0.090 | 0.142 | −0.919 | 5.208 | 0.057 | 5.265 | 0.8% |
| 100 | 2.264 | 2.655 | 2.356 | 0.040 | 0.066 | −0.340 | 2.206 | 0.220 | 2.425 | 1.9% |
| 150 | 1.657 | 1.907 | 1.866 | 0.035 | 0.059 | −0.218 | 1.466 | 0.344 | 1.810 | 2.9% |
| 200 | 1.407 | 1.599 | 1.675 | 0.033 | 0.057 | −0.167 | 1.133 | 0.428 | 1.560 | 3.7% |
| 300 | 1.178 | 1.315 | 1.483 | 0.031 | 0.055 | −0.120 | 0.799 | 0.527 | 1.325 | 5.4% |
| 400 | 1.061 | 1.169 | 1.368 | 0.030 | 0.053 | −0.094 | 0.619 | 0.580 | 1.199 | 7.0% |
| 500 | 0.988 | 1.077 | 1.288 | 0.030 | 0.052 | −0.078 | 0.505 | 0.612 | 1.117 | 8.6% |
| 600 | 0.937 | 1.012 | 1.228 | 0.029 | 0.052 | −0.066 | 0.426 | 0.633 | 1.059 | 10.2% |
| 750 | 0.885 | 0.945 | 1.163 | 0.029 | 0.051 | −0.053 | 0.344 | 0.654 | 0.998 | 12.7% |
| 900 | 0.849 | 0.898 | 1.115 | 0.028 | 0.050 | −0.043 | 0.289 | 0.666 | 0.954 | 15.1% |

At 300 K the principal values are 1.10, 1.38 and 1.49, and the terms between branches give 40% of the mean. From 300 to 600 K the mean goes as T to the power −0.32, where particles with a classical heat capacity would give −1. The value at 50 K hangs on few modes, and is the least sure.

With the heat capacity C, the mean conductivity gives the diffusivity κ/C, which sets how fast a change of temperature spreads, and the effusivity √(κC), which sets how much heat a surface takes up.

| T (K) | κ (W/(m K)) | C (MJ/(m³ K)) | Diffusivity (mm²/s) | Effusivity (W √s/(m² K)) |
| --- | --- | --- | --- | --- |
| 100 | 2.43 | 1.35 | 1.79 | 1810 |
| 300 | 1.33 | 2.42 | 0.547 | 1790 |
| 600 | 1.06 | 2.74 | 0.386 | 1700 |

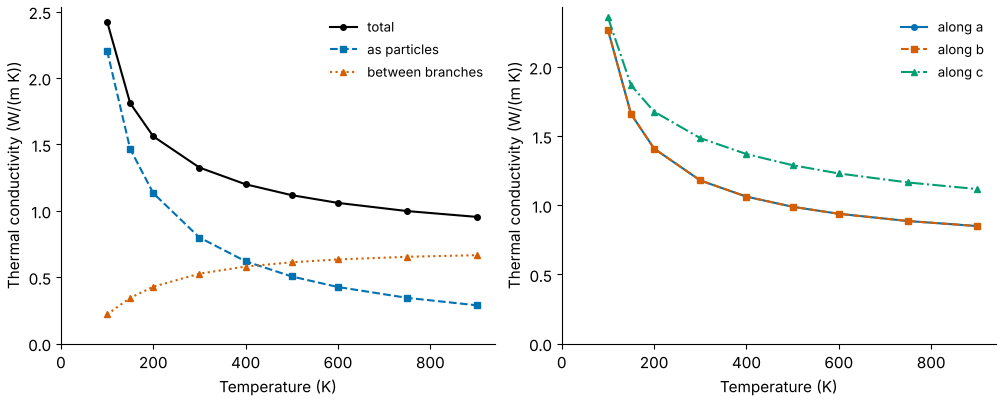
The lattice's thermal conductivity of S3, from the first run (on a mesh, with Lorentzian lines), as the mean over directions with its two parts (left), and in total along the conventional cell's axes (right).

### Which phonons carry it

| Frequency (THz) | Particle conductivity at 300 K (mW/(m K)) |
| --- | --- |
| 0.00 to 2.40 | 470.6 |
| 2.40 to 4.81 | 132.2 |
| 4.81 to 7.21 | 54.7 |
| 7.21 to 9.61 | 44.8 |
| 9.61 to 12.02 | 0.6 |
| 12.02 to 14.42 | 1.2 |
| 14.42 to 16.83 | 52.7 |
| 16.83 to 19.23 | 38.9 |
| 19.23 to 21.63 | 2.9 |
| 21.63 to 24.04 | 0.0 |
| 24.04 to 26.44 | 0.0 |
| 26.44 to 28.84 | 0.0 |
| 28.84 to 31.25 | 0.0 |
| 31.25 to 33.65 | 0.0 |
| 33.65 to 36.05 | 0.0 |
| 36.05 to 38.46 | 0.0 |
| 38.46 to 40.86 | 0.0 |
| 40.86 to 43.27 | 0.0 |
| 43.27 to 45.67 | 0.0 |
| 45.67 to 48.07 | 0.0 |

| Mean free path up to (nm) | Share of the particle conductivity |
| --- | --- |
| 0.24 | 1.5% |
| 0.48 | 10.9% |
| 0.96 | 28.1% |
| 1.9 | 45.9% |
| 3.9 | 59.9% |
| 7.7 | 70.7% |
| 15 | 83.6% |
| 31 | 95.4% |

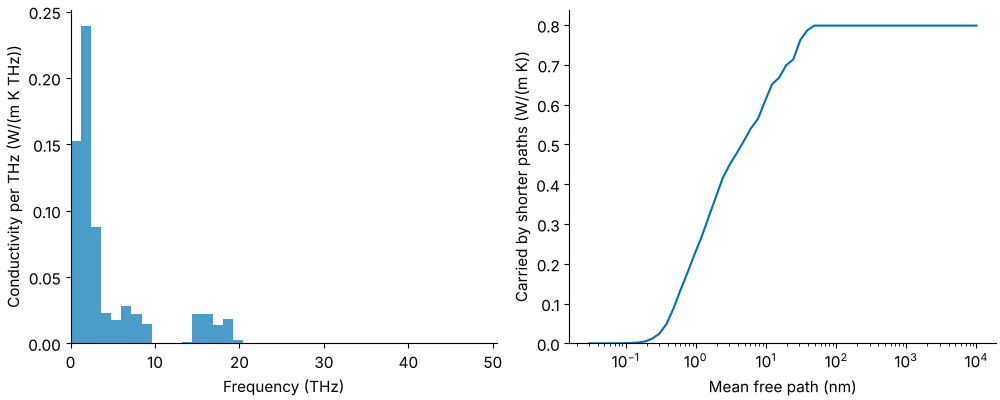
Which phonons of S3 carry the particle part of the conductivity at 300 K, by frequency (left) and accumulated over mean free path (right). Half of it comes from under 1.9 THz, and half from paths shorter than 2.3 nm.

Walls a distance L apart add a rate of about v/L to each mode. This is the mean conductivity with them, taking the terms between branches as unchanged, beside that of an isotopically pure crystal.

| T (K) | Large crystal | L = 10 nm | L = 30 nm | L = 100 nm | L = 1,000 nm | No isotopes |
| --- | --- | --- | --- | --- | --- | --- |
| 100 | 2.43 | 1.16 | 1.58 | 1.98 | 2.36 | unbounded in this theory |
| 300 | 1.33 | 1.10 | 1.20 | 1.28 | 1.32 | unbounded in this theory |
| 600 | 1.06 | 0.982 | 1.02 | 1.05 | 1.06 | unbounded in this theory |

### Convergence

At 300 K, as means over directions in W/(m K):

| Run | Wave vectors | Range of the constants (Å) | As particles | Between branches | Total |
| --- | --- | --- | --- | --- | --- |
| Main | 400 | 5.32 | 0.799 | 0.527 | 1.325 |
| Coarser mesh | 192 | 5.32 | 0.736 | 0.556 | 1.292 |
| Coarser mesh and shorter range | 192 | 4.37 | 0.683 | 0.563 | 1.246 |

The bar below also uses the test against r²SCAN+rVV10 that was made for the thermal expansion, in which the potential's harmonic forces were 0.98 times DFT's, and its anharmonic ones 1.00 times.

The runs' differences give an error bar on the mean at 300 K. Where the finer mesh gives more, what a mesh misses is taken to go as its spacing. The particle part goes as the harmonic constants to the power 3.5, over the square of the cubic ones, and the coherence roughly as the root of the harmonic ones. Scaling each set to match DFT's forces gives the last two rows.

| Source | Arithmetic | Change (W/(m K)) |
| --- | --- | --- |
| Mesh, carried on to an endless one | (1.325 − 1.292)/(∛(400/192) − 1) | 0.119 |
| Range of the constants | 1.246 − 1.292 | −0.046 |
| The potential against DFT, in the particle part | 0.799 × (1.00²/0.98^3.5 − 1) | 0.059 |
| The potential against DFT, in the coherence | 0.527 × (1/√0.98 − 1) | 0.005 |

The root of the sum of their squares is 0.141 W/(m K).

A finite mesh misses the longest sound waves, and relaxation times treat collisions that keep the crystal momentum as if they resisted the flow. Both tend to make the value too low, and leaving out four-phonon scattering and defects makes it too high.

## The polymorph's values

At 300 K the mean is 1.33 ± 0.14 W/(m K). That bar is the mean's alone, and covers the mesh and the range of the third-order constants, and the potential's difference from DFT. It doesn't cover the harmonic supercell's size, four-phonon scattering, the shift of frequencies with temperature or defects, which may matter more.

At 300 K S3 conducts 1.18, 1.18 and 1.49 W/(m K) along its conventional axes a, b and c. Half of its particle part comes from mean free paths under 2.3 nm, and grains of 30 nm would bring the mean down to 1.20 W/(m K).

For these phonons DFT's structure of S3 was relaxed afresh in the learned potential, which changed it by 1.4% in volume and up to 0.35 Å in an atom's place. The phonons are those of the result, which can differ from the search's structure too. The potential has no spins, so magnetic order, its heat capacity and its coupling to the lattice are left out. In S3 48% of the rms force at 100 K isn't harmonic, so its values at that temperature and above are rough. No separate long-range electric term is added to the phonons, so the splitting of longitudinal from transverse optical modes is missing at Γ and rough near it. The values are for a perfect crystal, and assume that the phase survives at each temperature.




Further known sources of error: the mesh of k-points or wave vectors.